# The vibrations of SrEuCdSe3O9

The nominal charges in SrEuCdSe3O9 are Sr +2, Eu +2, Cd +2, Se +4 and O -2. These are the harmonic vibrations of its low states, in a learned interatomic potential.

## S1, at 0.0 meV/atom

Harmonic phonons, in a supercell of 60 atoms: the mean frequency is 9.90 THz and the highest 26.07 THz.
This small supercell only interpolates most wave vectors, so imaginary modes in it are weak evidence of instability. They came out at q = (0.5, 0.5, 0.5), 0.70i THz (its cell is too large to follow).
On the mesh, 0.1% of the modes came out below 0.3i THz. Imaginary modes count as real in what follows.
The zero-point energy is 61.4 meV/atom. The vibrational free energy is 22.4 meV/atom at 300 K and -220.2 at 900 K, with entropies of 3.00 and 5.95 k per atom.

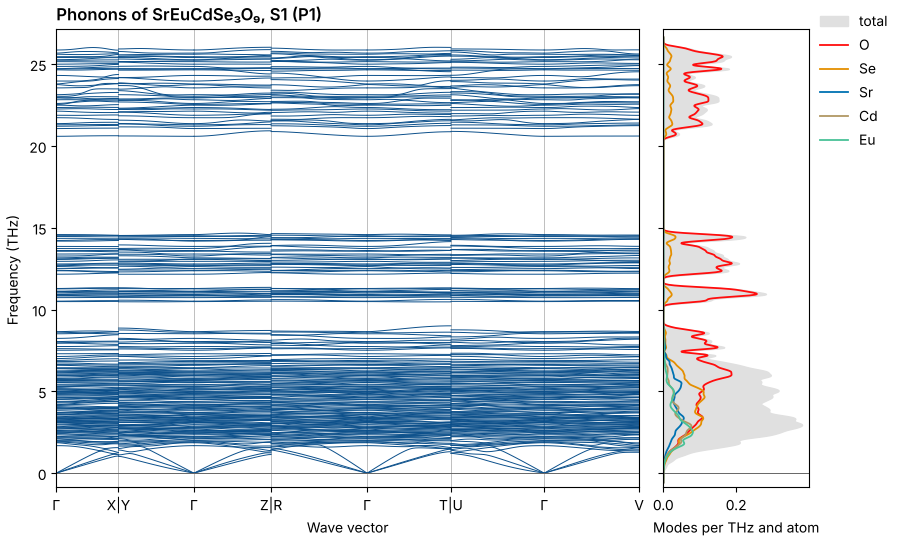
The phonon dispersion of S1, the lowest state, and its density of states by element, from finite displacements in a supercell of 480 atoms in the learned potential, with no splitting of longitudinal and transverse optical modes at Γ. No branch is imaginary. The search's smaller supercell had given 0.70i THz at q = (0.5, 0.5, 0.5), which this one doesn't bear out. The top tenth of the frequency range, which ends near 26.1 THz, is 87% O by kinetic energy, and the lowest 15% of the modes are 24% Eu, 24% Se, 21% O and 21% Cd.

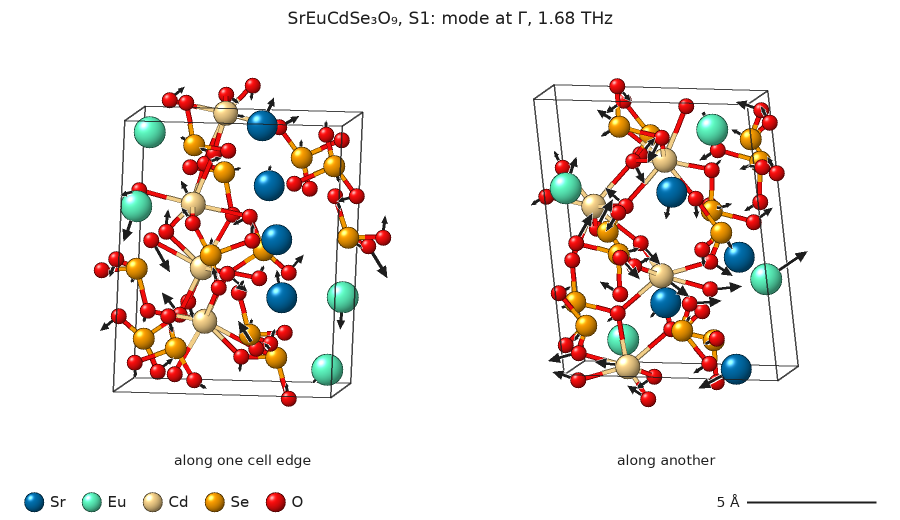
The lowest optical mode at Γ, in S1: 1.68 THz (56 cm⁻¹). By kinetic energy it is 35% Eu, 21% O, 16% Cd, 15% Se and 13% Sr. The arrows give the atoms' displacements, much enlarged and seen along two edges of the cell. Those under 15% of the largest are left out.

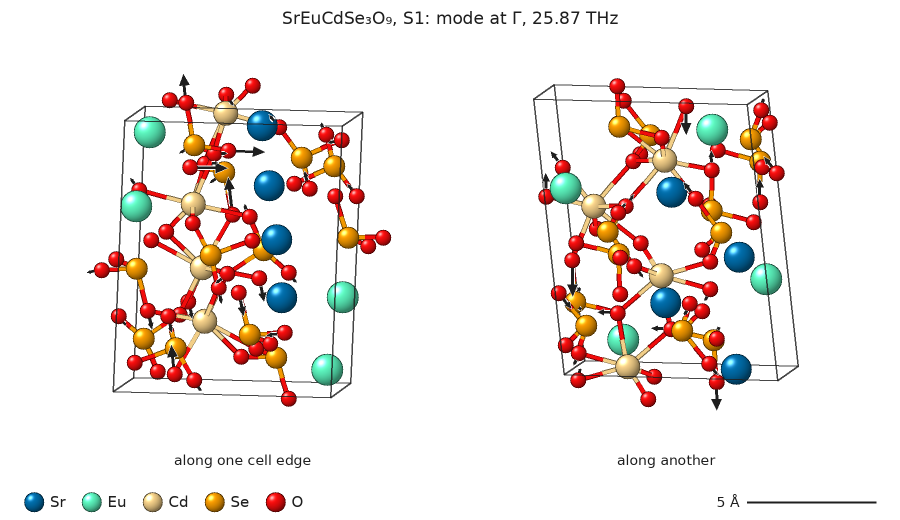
The highest mode at Γ, in S1: 25.87 THz (863 cm⁻¹). By kinetic energy it is 88% O and 12% Se. The arrows give the atoms' displacements, much enlarged and seen along two edges of the cell. Those under 15% of the largest are left out.

## S35, at +0.8 meV/atom

Harmonic phonons, in a supercell of 120 atoms: the mean frequency is 9.82 THz and the highest 25.55 THz.
This small supercell only interpolates most wave vectors, so imaginary modes in it are weak evidence of instability. They came out at q = (0, 0.5, 0.5), 1.22i THz (its cell is too large to follow); q = (0, 0.5, 0), 1.14i THz (its cell is too large to follow).
On the mesh, 0.4% of the modes came out below 0.3i THz. Imaginary modes count as real in what follows.
The zero-point energy is 61.0 meV/atom. The vibrational free energy is 19.6 meV/atom at 300 K and -228.4 at 900 K, with entropies of 3.10 and 6.06 k per atom.

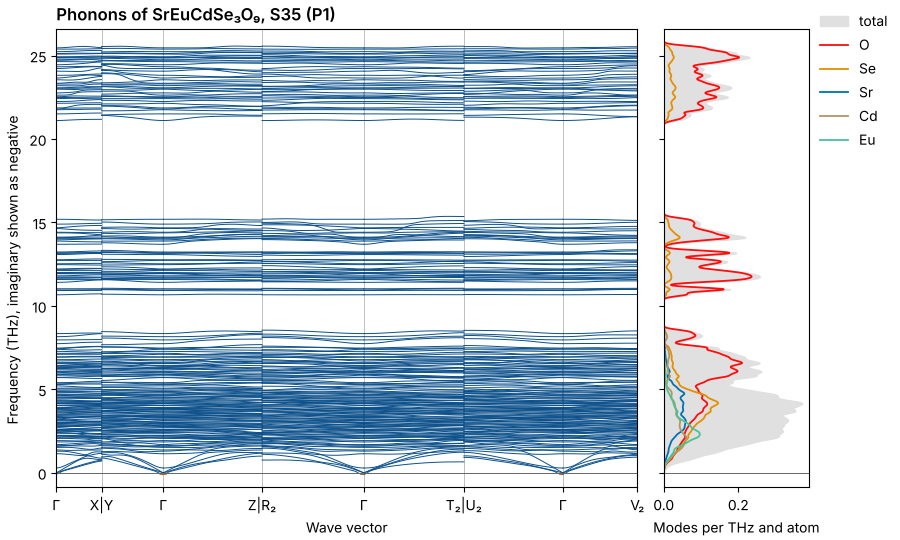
The phonon dispersion of S35, at +0.8 meV/atom, and its density of states by element, from finite displacements in a supercell of 960 atoms in the learned potential, with no splitting of longitudinal and transverse optical modes at Γ. No branch is imaginary by more than 0.1i THz. The search's smaller supercell had given 1.22i THz at q = (0, 0.5, 0.5), which this one doesn't bear out. The top tenth of the frequency range, which ends near 25.6 THz, is 86% O by kinetic energy, and the lowest 15% of the modes are 25% Eu, 23% Se, 21% O and 20% Cd.
